# The electronic properties of each polymorph of CeTm3Ga2

CeTm3Ga2 is treated as an alloy, with no charges. A search with a learned interatomic potential found its low states, of which a few were chosen to stand for the rest. The states were relaxed in DFT (VASP 6.6.1, r²SCAN+rVV10, PAW, a cutoff of 600 eV, no spin-orbit coupling and no U), keeping their symmetry. They were picked by the potential's energies, as the lowest states of the close polymorphs and of some unlike ones, with samples of the orderings, so some low states are left out. The relaxations used a coarser k-mesh than the final energies and bands. Spins started parallel, so other magnetic orders weren't tried here. The 4f electrons of Tm were held in the core. A structure is given by its space group, its conventional cell in Å and degrees, and one atom of each site, with its Wyckoff position and fractional coordinates. Wave vectors and meshes refer to the primitive cell that was calculated, which isn't always the one printed. An atom's neighbours are those within 1.2 times the distance of its nearest, with each distance scaled by the two atoms' covalent radii, and any within the sum of those radii.

The states, with their space group (at a looser tolerance than in the listed structures), their energy in meV per atom above the lowest in DFT and in the learned potential, their volume in Å³/atom, and their r²SCAN+rVV10 gap in eV:
F1-1 (one ordering of polymorph F1), P21/m: 0.0, 0.0, 24.44, metal, not fully relaxed, spin-polarised
F1-50 (an ordering of polymorph F1), P1: +9.0, +4.6, 24.46, metal, not fully relaxed, spin-polarised
S942 (an ordered state of polymorph F1), Pmma: +12.2, +19.6, 23.99, metal, spin-polarised
S304 (an ordered state), P1: +15.2, +6.9, 25.03, metal, not fully relaxed, spin-polarised
F1-SQS (a special quasirandom structure of polymorph F1), P1: +16.8, +10.2, 24.63, metal, not fully relaxed, spin-polarised
F1-932 (an ordering of polymorph F1), P1: +22.1, +9.7, 24.60, metal, not fully relaxed, spin-polarised
F1-2124 (an ordering of polymorph F1), P1: +37.9, +11.8, 24.79, metal, not fully relaxed, spin-polarised

The polymorphs in DFT, with the static energy of the lowest state calculated for each, in meV per atom above the lowest of all and then against the competing mixture:
F1: 0.0, +50.3
S304: +15.2, +65.5
Of the potential's leading polymorphs, F2, F3, S947 and S952 have no DFT result.
With the potential's free energies shifted by DFT, the lowest polymorph with DFT and its free energy above the products in meV per atom are F1 at +48.8 at 100 K, F1 at +47.3 at 300 K, F1 at +47.1 at 450 K, F1 at +45.8 at 600 K and F1 at +38.9 at 900 K.

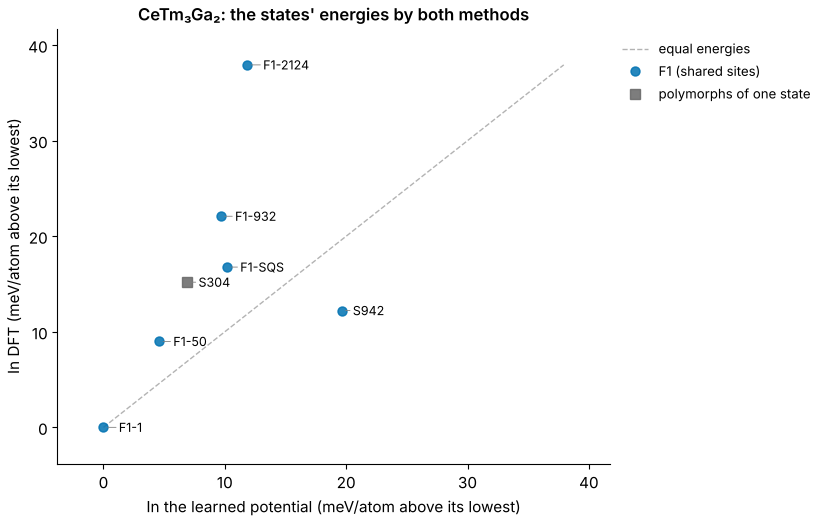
The static energies of the 7 states calculated in r²SCAN+rVV10 against the learned potential's, by polymorph. Both put F1-1 lowest. After a common shift the two differ by 9.7 meV/atom, as a root mean square.

## Each polymorph's properties

Each polymorph has its own properties, averaged over its own orderings and no others. An ordering's share is the potential's, for all the orderings that it stands for, times the Boltzmann factor of what DFT changes in the energy of its cell. Where one ordering's DFT energy is rough, its polymorph keeps the potential's shares, and DFT moves no weight. An error of 1 meV per atom in a large cell is several kT, so DFT's shares can fall on one ordering by chance, and the average under the potential's own shares follows in brackets. The spread is that over the orderings. The polymorphs' properties are for static structures, with no thermal expansion and no shift of the gap by vibrations.

Polymorph F1 at 100 K: F1-1 100%. That is 1.0 effective orderings, and the weights are the potential's.
volume: 24.44 Å³/atom, spread 0.00 (24.44)
share that is metallic: 1.00
r²SCAN+rVV10 gap: 0.000 eV
net moment: 0.188 μB/atom, spread 0.000 (0.188)
density of states at the Fermi level: 0.883 per eV and atom, spread 0.000 (0.883)

Polymorph F1 at 200 K: F1-1 98%, F1-50 2.2%. That is 1.1 effective orderings, and the weights are the potential's.
volume: 24.44 Å³/atom, spread 0.00 (24.44)
share that is metallic: 1.00
r²SCAN+rVV10 gap: 0.000 eV
net moment: 0.185 μB/atom, spread 0.013 (0.185)
density of states at the Fermi level: 0.884 per eV and atom, spread 0.004 (0.884)

Polymorph F1 at 300 K: F1-1 64%, F1-50 35%, F1-932 1.1%. That is 1.9 effective orderings, and the weights are the potential's.
volume: 24.44 Å³/atom, spread 0.02 (24.44)
share that is metallic: 1.00
r²SCAN+rVV10 gap: 0.000 eV
net moment: 0.155 μB/atom, spread 0.044 (0.155)
density of states at the Fermi level: 0.895 per eV and atom, spread 0.018 (0.895)

Polymorph F1 at 450 K: F1-50 66%, F1-932 22%, F1-1 9.1%, F1-2124 3.2%. That is 2.0 effective orderings, and the weights are the potential's.
volume: 24.50 Å³/atom, spread 0.08 (24.50)
share that is metallic: 1.00
r²SCAN+rVV10 gap: 0.000 eV
net moment: 0.109 μB/atom, spread 0.029 (0.109)
density of states at the Fermi level: 0.928 per eV and atom, spread 0.036 (0.928)

Polymorph F1 at 600 K: F1-50 42%, F1-932 42%, F1-2124 15%, F1-1 1.3%. That is 2.7 effective orderings, and the weights are the potential's.
volume: 24.56 Å³/atom, spread 0.12 (24.56)
share that is metallic: 1.00
r²SCAN+rVV10 gap: 0.000 eV
net moment: 0.114 μB/atom, spread 0.030 (0.114)
density of states at the Fermi level: 0.947 per eV and atom, spread 0.040 (0.947)

Polymorph F1 at 750 K: F1-932 46%, F1-2124 29%, F1-50 24%. That is 2.8 effective orderings, and the weights are the potential's.
volume: 24.62 Å³/atom, spread 0.12 (24.62)
share that is metallic: 1.00
r²SCAN+rVV10 gap: 0.000 eV
net moment: 0.126 μB/atom, spread 0.036 (0.126)
density of states at the Fermi level: 0.951 per eV and atom, spread 0.039 (0.951)

Polymorph F1 at 900 K: F1-932 44%, F1-2124 41%, F1-50 15%. That is 2.6 effective orderings, and the weights are the potential's.
volume: 24.65 Å³/atom, spread 0.12 (24.65)
share that is metallic: 1.00
r²SCAN+rVV10 gap: 0.000 eV
net moment: 0.135 μB/atom, spread 0.039 (0.135)
density of states at the Fermi level: 0.950 per eV and atom, spread 0.039 (0.950)

Polymorph F1 at 1050 K: F1-2124 49%, F1-932 41%, F1-50 10%. That is 2.4 effective orderings, and the weights are the potential's.
volume: 24.68 Å³/atom, spread 0.12 (24.68)
share that is metallic: 1.00
r²SCAN+rVV10 gap: 0.000 eV
net moment: 0.142 μB/atom, spread 0.039 (0.142)
density of states at the Fermi level: 0.947 per eV and atom, spread 0.038 (0.947)

Polymorph F1 at 1200 K: F1-2124 55%, F1-932 37%, F1-50 7.5%. That is 2.2 effective orderings, and the weights are the potential's.
volume: 24.69 Å³/atom, spread 0.11 (24.69)
share that is metallic: 1.00
r²SCAN+rVV10 gap: 0.000 eV
net moment: 0.147 μB/atom, spread 0.039 (0.147)
density of states at the Fermi level: 0.945 per eV and atom, spread 0.038 (0.945)

Polymorph F1 at 1500 K: F1-2124 64%, F1-932 32%, F1-50 4.7%. That is 2.0 effective orderings, and the weights are the potential's.
volume: 24.71 Å³/atom, spread 0.11 (24.71)
share that is metallic: 1.00
r²SCAN+rVV10 gap: 0.000 eV
net moment: 0.154 μB/atom, spread 0.037 (0.154)
density of states at the Fermi level: 0.941 per eV and atom, spread 0.036 (0.941)

Polymorph F1 at 1800 K: F1-2124 69%, F1-932 28%, F1-50 3.3%. That is 1.8 effective orderings, and the weights are the potential's.
volume: 24.73 Å³/atom, spread 0.10 (24.73)
share that is metallic: 1.00
r²SCAN+rVV10 gap: 0.000 eV
net moment: 0.158 μB/atom, spread 0.036 (0.158)
density of states at the Fermi level: 0.938 per eV and atom, spread 0.035 (0.938)

Polymorph S304, which is taken as one ordered structure:
volume: 25.03 Å³/atom
share that is metallic: 1.00
r²SCAN+rVV10 gap: 0.000 eV
net moment: 0.063 μB/atom
density of states at the Fermi level: 0.847 per eV and atom

The average density of states at the Fermi level of polymorph F1 at 300 K, as each ordering's share times its value:
F1-1: 0.6417 × 0.883 = 0.5668
F1-50: 0.3473 × 0.913 = 0.3172
F1-932: 0.0107 × 0.994 = 0.0107
The sum is 0.8946 over shares of 0.9998, which gives 0.895 per eV and atom.

The average density of states at the Fermi level of polymorph F1 at 900 K, as each ordering's share times its value:
F1-932: 0.4409 × 0.994 = 0.4381
F1-2124: 0.4064 × 0.916 = 0.3723
F1-50: 0.1516 × 0.913 = 0.1384
F1-1: 0.0011 × 0.883 = 0.0009
The sum is 0.9498 over shares of 1.0000, which gives 0.950 per eV and atom.

The mean density of states of polymorph F1 at 300 K, per eV and atom, every 0.2 eV from -8 eV, with each ordering's valence top or Fermi level at 0:
0.06 0.09 0.09 0.13 0.17 0.18 0.25 0.37 0.61 0.86 0.48 0.04 0.00 0.00 0.00 0.00 0.00 0.00 0.00 0.00 0.04 0.17 0.33 0.47 0.42 0.48 0.48 0.32 0.33 0.46 0.63 0.86 0.93 0.86 0.88 0.96 0.90 0.78 0.89 0.92 0.84 1.11 1.44 1.75 2.00 2.19

The mean density of states of polymorph F1 at 900 K, per eV and atom, every 0.2 eV from -8 eV, with each ordering's valence top or Fermi level at 0:
0.03 0.07 0.09 0.13 0.16 0.20 0.23 0.38 0.63 0.91 0.43 0.04 0.00 0.00 0.00 0.00 0.00 0.00 0.00 0.02 0.07 0.16 0.36 0.45 0.39 0.42 0.46 0.42 0.37 0.50 0.69 0.83 0.86 0.79 0.93 0.93 0.88 0.71 0.82 0.99 0.90 1.08 1.37 1.77 1.87 1.96

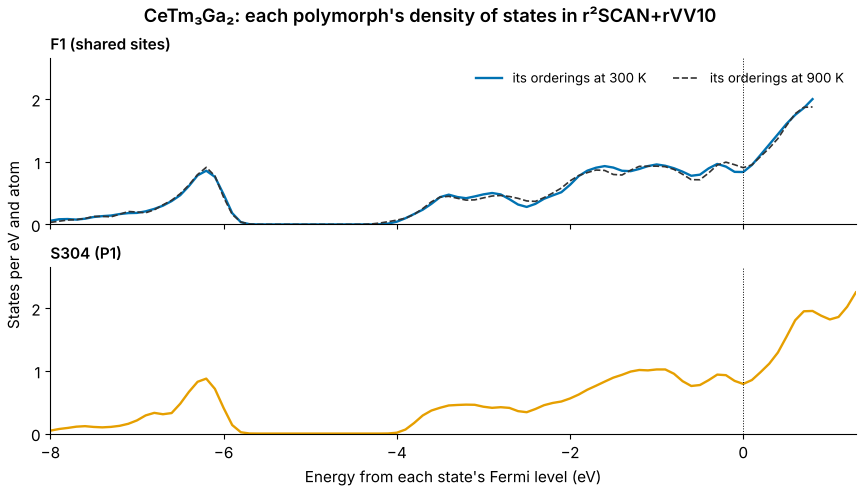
The density of states of F1 and S304. F1 is averaged over its own static orderings, as weighted at 300 and 900 K. Each state's Fermi level is put at 0, and each is smeared by 0.1 eV.
